# The electronic properties of each polymorph of Zn4HI7

The nominal charges in Zn4HI7 are Zn +2, H -1 and I -1. A search with a learned interatomic potential found its low states, of which a few were chosen to stand for the rest. The states were relaxed in DFT (VASP 6.6.1, r²SCAN+rVV10, PAW, a cutoff of 600 eV, no spin-orbit coupling and no U), keeping their symmetry. They were picked by the potential's energies, as the lowest states of the close polymorphs and of some unlike ones, so some low states are left out. The relaxations used a coarser k-mesh than the final energies and bands. A structure is given by its space group, its conventional cell in Å and degrees, and one atom of each site, with its Wyckoff position and fractional coordinates. Wave vectors and meshes refer to the primitive cell that was calculated, which isn't always the one printed. An atom's neighbours are those within 1.2 times the distance of its nearest, with each distance scaled by the two atoms' covalent radii, and any within the sum of those radii.

The states, with their space group (at a looser tolerance than in the listed structures), their energy in meV per atom above the lowest in DFT and in the learned potential, their volume in Å³/atom, and their r²SCAN+rVV10 gap in eV:
S7 (an ordered state), C2: 0.0, +1.6, 33.80, 3.38 (5.00 in the hybrid)
S3 (an ordered state), C2: 0.0, +1.1, 33.24, 3.25 (4.80 in the hybrid)
S1 (an ordered state), P1: +0.1, 0.0, 32.79, 2.67 (4.16 in the hybrid)
S5 (an ordered state), C2: +0.3, +1.5, 33.53, 3.34 (4.92 in the hybrid)
S6 (an ordered state), P1: +0.3, +1.5, 33.70, 3.40 (5.01 in the hybrid)
S11 (an ordered state), P1: +0.7, +2.4, 34.08, 3.35 (4.96 in the hybrid)
S8 (an ordered state), P1: +0.7, +1.7, 33.52, 3.11 (4.66 in the hybrid)
S2 (an ordered state), P1: +0.7, +0.9, 33.14, 2.66 (4.13 in the hybrid)
S4 (an ordered state), C2: +0.7, +1.3, 33.48, 3.13 (4.70 in the hybrid)
S12 (an ordered state), P1: +0.8, +2.5, 33.86, 3.41 (5.04 in the hybrid)
S14 (an ordered state), P1: +0.9, +2.6, 33.89, 3.33 (4.96 in the hybrid)
S24 (an ordered state), C2/c: +1.8, +3.2, 35.83, 3.47 (5.06 in the hybrid)
S25 (an ordered state), P1: +3.4, +3.2, 33.58, 2.66 (4.18 in the hybrid)
S56 (an ordered state), P1: +4.8, +6.2, 33.54, 3.29 (4.91 in the hybrid)
S64 (an ordered state), P1: +5.6, +7.0, 33.39, 3.33 (4.98 in the hybrid)
S178 (an ordered state), P1: +8.0, +10.4, 34.28, 3.33 (4.98 in the hybrid)
S311 (an ordered state), Pm: +12.9, +12.8, 35.67, 3.12 (4.68 in the hybrid)
S676 (an ordered state), P-1: +13.7, +16.8, 35.74, 3.51 (5.24 in the hybrid)
S447 (an ordered state), P1: +15.6, +14.3, 35.53, 3.16 (4.87 in the hybrid)
S1074 (an ordered state), P-1: +19.1, +20.3, 36.32, 3.36 (5.12 in the hybrid)
S1261 (an ordered state), P1: +22.0, +22.6, 35.92, 3.44 (5.20 in the hybrid)
The hybrid's share of exact exchange is 1/ε∞. For S311, S24, S5, S6, S4 and S8 it was taken from another low structure's ε∞. Any other ordering takes its framework's.

The polymorphs in DFT, with the static energy of the lowest state calculated for each, in meV per atom above the lowest of all and then against the competing mixture:
S7: 0.0, +21.4
S3: 0.0, +21.4
S1: +0.1, +21.5
S5: +0.3, +21.7
S6: +0.3, +21.7
S11: +0.7, +22.1
S8: +0.7, +22.1
S2: +0.7, +22.1
S4: +0.7, +22.1
S12: +0.8, +22.2
S14: +0.9, +22.3
S24: +1.8, +23.2
S25: +3.4, +24.8
S56: +4.8, +26.2
S64: +5.6, +27.0
S178: +8.0, +29.4
S311: +12.9, +34.4
S676: +13.7, +35.1
S447: +15.6, +37.0
S1074: +19.1, +40.5
S1261: +22.0, +43.5
Of the potential's leading polymorphs, S27 and S22 have no DFT result.
In static DFT Zn4HI7 lies 21.4 meV/atom above ZnI2, Zn and H2, which are DFT's lowest mixture of the solids that the potential put in a mixture at any temperature. With the potential's free energies shifted by DFT, the lowest polymorph with DFT and its free energy above the products in meV per atom are S7 at +28.2 at 100 K, S24 at +36.4 at 300 K, S24 at +42.6 at 450 K, S24 at +49.0 at 600 K and S24 at +98.5 at 900 K. On that basis, at 100, 300, 450 and 600 K Zn4HI7 is unstable, and would split into Zn, ZnI2 and H2 gas; at 900 K it is unstable, and would split into Zn, H2 gas and ZnI2 gas.

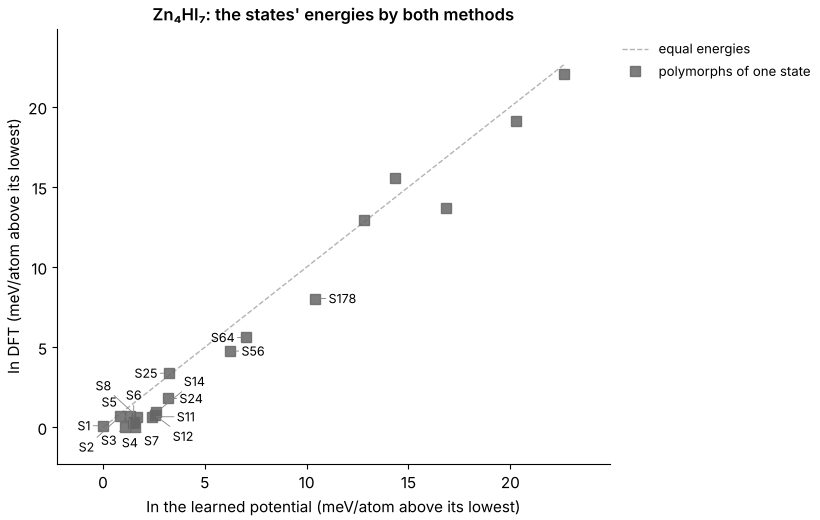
The static energies of the 21 states relaxed in r²SCAN+rVV10 against the learned potential's, by polymorph. DFT puts S7 lowest, and the potential's lowest of these, S1, 0.1 meV/atom above it. After a common shift the two differ by 1.0 meV/atom, as a root mean square.

## Each polymorph's properties

The polymorphs' properties are for static structures, with no thermal expansion and no shift of the gap by vibrations.

Polymorph S7, which is taken as one ordered structure:
volume: 33.80 Å³/atom
r²SCAN+rVV10 gap: 3.375 eV
r²SCAN+rVV10 direct gap: 3.504 eV
gap in the hybrid: 4.998 eV
mean inverse hole mass: 0.50 per electron mass
mean inverse electron mass: 0.97 per electron mass
framework's ε∞: 4.07

Polymorph S3, which is taken as one ordered structure:
volume: 33.24 Å³/atom
r²SCAN+rVV10 gap: 3.254 eV
r²SCAN+rVV10 direct gap: 3.254 eV
gap in the hybrid: 4.796 eV
mean inverse hole mass: 0.31 per electron mass
mean inverse electron mass: 2.35 per electron mass
framework's ε∞: 4.18

Polymorph S1, which is taken as one ordered structure:
volume: 32.79 Å³/atom
r²SCAN+rVV10 gap: 2.667 eV
r²SCAN+rVV10 direct gap: 2.667 eV
gap in the hybrid: 4.158 eV
mean inverse hole mass: 0.85 per electron mass
mean inverse electron mass: 2.97 per electron mass
framework's ε∞: 4.23

Polymorph S5, which is taken as one ordered structure:
volume: 33.53 Å³/atom
r²SCAN+rVV10 gap: 3.341 eV
r²SCAN+rVV10 direct gap: 3.375 eV
gap in the hybrid: 4.922 eV
mean inverse hole mass: 0.73 per electron mass
mean inverse electron mass: 1.18 per electron mass

Polymorph S6, which is taken as one ordered structure:
volume: 33.70 Å³/atom
r²SCAN+rVV10 gap: 3.396 eV
r²SCAN+rVV10 direct gap: 3.425 eV
gap in the hybrid: 5.005 eV
mean inverse hole mass: 0.84 per electron mass
mean inverse electron mass: 0.89 per electron mass

Polymorph S11, which is taken as one ordered structure:
volume: 34.08 Å³/atom
r²SCAN+rVV10 gap: 3.352 eV
r²SCAN+rVV10 direct gap: 3.364 eV
gap in the hybrid: 4.957 eV
mean inverse hole mass: 0.46 per electron mass
mean inverse electron mass: 1.06 per electron mass
framework's ε∞: 4.05

Polymorph S8, which is taken as one ordered structure:
volume: 33.52 Å³/atom
r²SCAN+rVV10 gap: 3.106 eV
r²SCAN+rVV10 direct gap: 3.106 eV
gap in the hybrid: 4.663 eV
mean inverse hole mass: 0.51 per electron mass
mean inverse electron mass: 1.77 per electron mass

Polymorph S2, which is taken as one ordered structure:
volume: 33.14 Å³/atom
r²SCAN+rVV10 gap: 2.660 eV
r²SCAN+rVV10 direct gap: 2.660 eV
gap in the hybrid: 4.126 eV
mean inverse hole mass: 0.75 per electron mass
mean inverse electron mass: 3.03 per electron mass
framework's ε∞: 4.31

Polymorph S4, which is taken as one ordered structure:
volume: 33.48 Å³/atom
r²SCAN+rVV10 gap: 3.126 eV
r²SCAN+rVV10 direct gap: 3.148 eV
gap in the hybrid: 4.696 eV
mean inverse hole mass: 0.42 per electron mass
mean inverse electron mass: 1.50 per electron mass

Polymorph S12, which is taken as one ordered structure:
volume: 33.86 Å³/atom
r²SCAN+rVV10 gap: 3.406 eV
r²SCAN+rVV10 direct gap: 3.537 eV
gap in the hybrid: 5.043 eV
mean inverse hole mass: 0.52 per electron mass
mean inverse electron mass: 0.82 per electron mass
framework's ε∞: 4.07

Polymorph S14, which is taken as one ordered structure:
volume: 33.89 Å³/atom
r²SCAN+rVV10 gap: 3.329 eV
r²SCAN+rVV10 direct gap: 3.438 eV
gap in the hybrid: 4.961 eV
mean inverse hole mass: 0.53 per electron mass
mean inverse electron mass: 0.96 per electron mass
framework's ε∞: 4.06

Polymorph S24, which is taken as one ordered structure:
volume: 35.83 Å³/atom
r²SCAN+rVV10 gap: 3.473 eV
r²SCAN+rVV10 direct gap: 3.473 eV
gap in the hybrid: 5.057 eV
mean inverse hole mass: 0.94 per electron mass
mean inverse electron mass: 2.26 per electron mass

Polymorph S25, which is taken as one ordered structure:
volume: 33.58 Å³/atom
r²SCAN+rVV10 gap: 2.662 eV
r²SCAN+rVV10 direct gap: 2.662 eV
gap in the hybrid: 4.176 eV
mean inverse hole mass: 0.76 per electron mass
mean inverse electron mass: 2.94 per electron mass
framework's ε∞: 4.19

Polymorph S56, which is taken as one ordered structure:
volume: 33.54 Å³/atom
r²SCAN+rVV10 gap: 3.288 eV
r²SCAN+rVV10 direct gap: 3.532 eV
gap in the hybrid: 4.912 eV
mean inverse hole mass: 0.44 per electron mass
mean inverse electron mass: 0.75 per electron mass
framework's ε∞: 4.09

Polymorph S64, which is taken as one ordered structure:
volume: 33.39 Å³/atom
r²SCAN+rVV10 gap: 3.332 eV
r²SCAN+rVV10 direct gap: 3.543 eV
gap in the hybrid: 4.984 eV
mean inverse hole mass: 0.78 per electron mass
mean inverse electron mass: 0.54 per electron mass
framework's ε∞: 3.99

Polymorph S178, which is taken as one ordered structure:
volume: 34.28 Å³/atom
r²SCAN+rVV10 gap: 3.326 eV
r²SCAN+rVV10 direct gap: 3.429 eV
gap in the hybrid: 4.984 eV
mean inverse hole mass: 0.50 per electron mass
mean inverse electron mass: 1.20 per electron mass
framework's ε∞: 4.00

Polymorph S311, which is taken as one ordered structure:
volume: 35.67 Å³/atom
r²SCAN+rVV10 gap: 3.115 eV
r²SCAN+rVV10 direct gap: 3.156 eV
gap in the hybrid: 4.681 eV
mean inverse hole mass: 0.89 per electron mass
mean inverse electron mass: 1.34 per electron mass

Polymorph S676, which is taken as one ordered structure:
volume: 35.74 Å³/atom
r²SCAN+rVV10 gap: 3.509 eV
r²SCAN+rVV10 direct gap: 3.511 eV
gap in the hybrid: 5.242 eV
mean inverse hole mass: 0.80 per electron mass
mean inverse electron mass: 1.28 per electron mass
framework's ε∞: 3.82

Polymorph S447, which is taken as one ordered structure:
volume: 35.53 Å³/atom
r²SCAN+rVV10 gap: 3.161 eV
r²SCAN+rVV10 direct gap: 3.162 eV
gap in the hybrid: 4.870 eV
mean inverse hole mass: 1.02 per electron mass
mean inverse electron mass: 1.32 per electron mass
framework's ε∞: 3.83

Polymorph S1074, which is taken as one ordered structure:
volume: 36.32 Å³/atom
r²SCAN+rVV10 gap: 3.362 eV
r²SCAN+rVV10 direct gap: 3.496 eV
gap in the hybrid: 5.120 eV
mean inverse hole mass: 1.12 per electron mass
mean inverse electron mass: 1.19 per electron mass
framework's ε∞: 3.76

Polymorph S1261, which is taken as one ordered structure:
volume: 35.92 Å³/atom
r²SCAN+rVV10 gap: 3.442 eV
r²SCAN+rVV10 direct gap: 3.522 eV
gap in the hybrid: 5.201 eV
mean inverse hole mass: 0.77 per electron mass
mean inverse electron mass: 0.84 per electron mass
framework's ε∞: 3.79

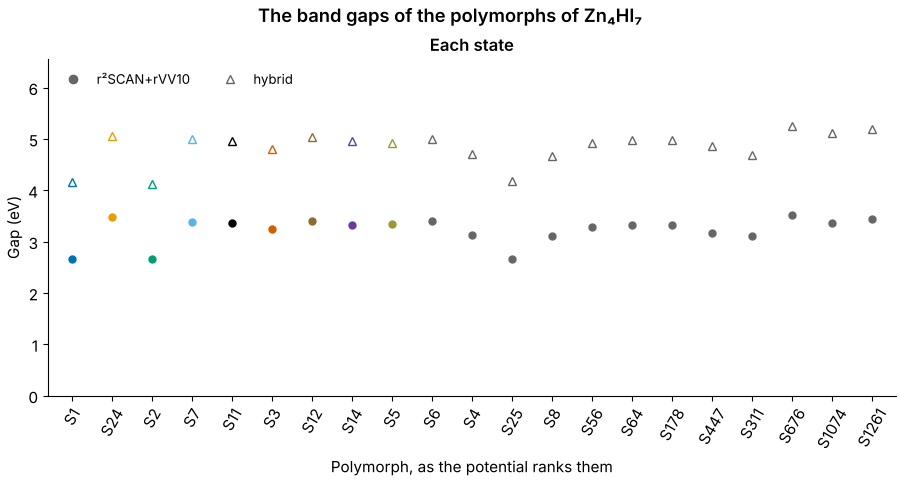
The gaps of each polymorph's states that have DFT, with the hybrid's as triangles; in r²SCAN+rVV10 S1 has 2.67 eV.

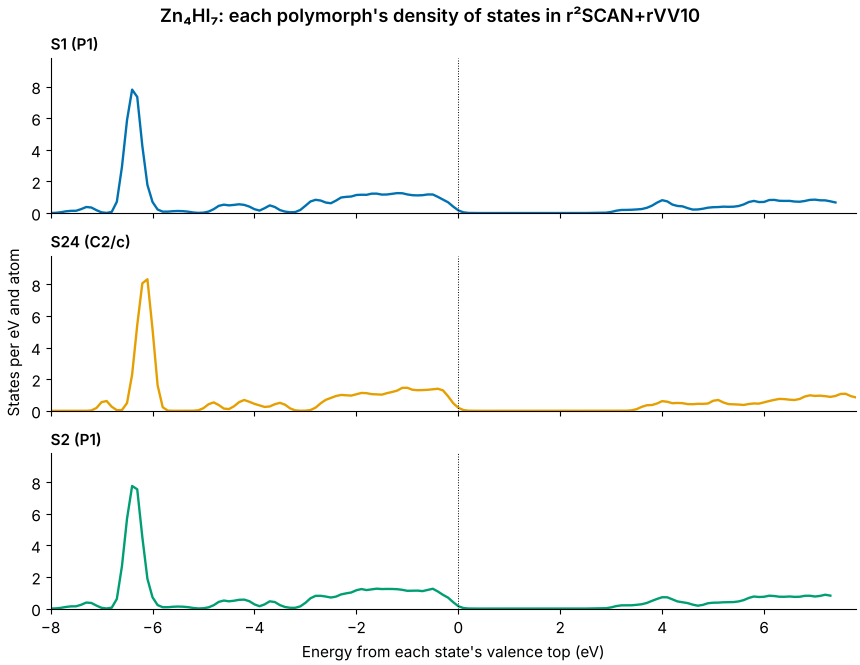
The density of states of S1, S24 and S2, the lowest 3 polymorphs in the potential at 300 K that have DFT. Each state's valence top is put at 0, and each is smeared by 0.1 eV.
